# Permittivity and Born charges: Th4Sc2Pd2O13, polymorph F3

The nominal charges in Th4Sc2Pd2O13 are Th +4, Sc +3, Pd +2 and O -2.

The state of this polymorph that was run is F3-1.

## The electrons' response

A steady field polarises the electrons while the nuclei stay where they are. Density-functional perturbation theory gives that response, local fields included, here in r²SCAN in our DFT code, starting from a mesh of 5×3×3 k-points. The cell is the one that was relaxed for the vibrations, in r²SCAN+rVV10, and the axes are its Cartesian ones. The gap in this run is 2.41 eV.

It printed the following, with the sites numbered from 0 in the order O1, O2, O3, O4, O5, O6, O7, O8, O9, O10, O11, O12, O13, Sc1, Sc2, Pd1, Pd2, Th1, Th2, Th3, Th4.

```
  ε∞ (high-frequency dielectric tensor):
        5.806657     0.000000     0.031773
        0.000000     4.926521     0.000000
        0.031773     0.000000     5.141382
  Born effective charges Z* (e; rows j = field, columns β = displacement):
    site 0:
        -2.47315    0.15877    0.11501
         0.19450   -1.65261   -0.09649
        -0.20980    0.05845   -2.19595
    site 1:
        -2.47315   -0.15877    0.11501
        -0.19450   -1.65261    0.09649
        -0.20980   -0.05845   -2.19595
    site 2:
        -2.07326   -0.00000   -0.01756
        -0.00000   -1.07902   -0.00000
         0.15249    0.00000   -1.88154
    site 3:
        -2.49791   -0.02372    0.27418
        -0.01031   -2.78886   -0.01057
         0.17899   -0.00019   -3.10293
    site 4:
        -2.49791    0.02372    0.27418
         0.01031   -2.78886    0.01057
         0.17899    0.00019   -3.10293
    site 5:
        -2.60688    0.99224   -0.02213
         0.68524   -2.60291    0.04594
        -0.00678    0.43255   -2.06221
    site 6:
        -2.99263    0.19653    0.12585
         0.12941   -2.75472   -0.02597
         0.13283    0.03464   -2.68422
    site 7:
        -2.70640   -0.48166    0.09974
        -0.38265   -2.76507    0.31296
         0.17814    0.41473   -2.04550
    site 8:
        -2.60688   -0.99224   -0.02213
        -0.68524   -2.60291   -0.04594
        -0.00678   -0.43255   -2.06221
    site 9:
        -2.71671   -0.11685   -0.44799
         0.02606   -2.73072   -0.00214
        -0.25637   -0.03520   -2.85056
    site 10:
        -2.70640    0.48166    0.09974
         0.38265   -2.76507   -0.31296
         0.17814   -0.41473   -2.04550
    site 11:
        -2.71671    0.11685   -0.44799
        -0.02606   -2.73072    0.00214
        -0.25637    0.03520   -2.85056
    site 12:
        -2.99263   -0.19653    0.12585
        -0.12941   -2.75472    0.02597
         0.13283   -0.03464   -2.68422
    site 13:
         4.54837    0.01025    0.15195
        -0.17449    3.89476   -0.15461
         0.12868    0.28372    3.65430
    site 14:
         4.54837   -0.01025    0.15195
         0.17449    3.89476    0.15461
         0.12868   -0.28372    3.65430
    site 15:
         1.93711    0.28666   -0.28334
         0.18883    0.56664    0.76958
        -0.12364    0.77921    0.31640
    site 16:
         1.93711   -0.28666   -0.28334
        -0.18883    0.56664   -0.76958
        -0.12364   -0.77921    0.31640
    site 17:
         5.41092    0.02334   -0.38231
         0.03868    5.83319   -0.57889
        -0.27734   -0.20533    5.82515
    site 18:
         5.13392   -0.05957    0.37784
        -0.02744    5.53981   -0.06511
         0.17904   -0.11121    6.08627
    site 19:
         5.13392    0.05957    0.37784
         0.02744    5.53981    0.06511
         0.17904    0.11121    6.08627
    site 20:
         5.41092   -0.02334   -0.38231
        -0.03868    5.83319    0.57889
        -0.27734    0.20533    5.82515
  Z* charge neutrality: 3.822e-2 e pre-enforcement
  solved inside a basis spanned on kpoints, on 8×4×4 k-points, taken by the longest dipole's decay: ε∞ is read to err by 3.1e-2, Z* by 1.2e-1 e
```

From the change between its meshes, our DFT code puts the error of ε∞ at 0.031 and that of the charges at 0.12 e.

The principal values of the electronic permittivity ε∞ are 4.927, 5.140 and 5.808, with a mean of 5.292. Their square roots, 2.220, 2.267 and 2.410, are the refractive indices well below the gap and above the vibrations.

## Born charges

A Born charge Z*(αβ) is the dipole along α that appears for each Å that the atom moves along β, which is also the force along β in a field along α. The charges have to sum to zero over the cell. Our DFT code's raw ones missed that by 0.038 e, which it took off itself. The printed tensors come to the following in e, for one atom of each site:

| Site | Atoms | Mean | Principal values of the symmetric part |
| --- | --- | --- | --- |
| O1 | 2 | -2.107 | -2.52 -2.19 -1.61 |
| O3 | 1 | -1.678 | -2.09 -1.86 -1.08 |
| O4 | 2 | -2.797 | -3.18 -2.79 -2.42 |
| O6 | 2 | -2.424 | -3.47 -2.11 -1.69 |
| O7 | 2 | -2.811 | -3.11 -2.72 -2.60 |
| O8 | 2 | -2.506 | -3.28 -2.35 -1.89 |
| O10 | 2 | -2.766 | -3.15 -2.73 -2.42 |
| Sc1 | 2 | 4.032 | 3.61 3.91 4.58 |
| Pd1 | 2 | 0.940 | -0.38 1.22 1.98 |
| Th1 | 2 | 5.690 | 5.18 5.59 6.30 |
| Th2 | 2 | 5.587 | 5.06 5.53 6.18 |

The mean Born charges are -2.50 on O (nominally -2), +4.03 on Sc (nominally +3), +0.94 on Pd (nominally +2) and +5.64 on Th (nominally +4). A Born charge differs from the ion's own charge because electrons shift along the bonds as their lengths change. The nominal charges are only those assumed for the formula, and needn't be the ions' own.

## The lattice's part

In a slow field the ions move too, along the modes that were calculated for the vibrations at Γ. A mode with the mass-weighted eigenvector e has the dipole p(α) = Σ Z*(αβ) e(β)/√m, summed over the atoms, and adds 4π(e²/4πε₀) p(α) p(β)/(V ω²) to the permittivity, where e²/4πε₀ = 14.400 eV Å.

For the mode that adds most, at 303 cm⁻¹ (B), |p|² is 1.97246 e²/amu, ω² is 0.33810 eV/Å²/amu and V is 279.30 Å³. So it adds 4π × 14.400 × 1.97246/(279.30 × 0.33810) = 3.780 to the trace, or 1.260 to the mean. All the real modes that carry a dipole follow.

| cm⁻¹ | Symmetry | Dipole p (e/√amu) | Δε xx | yy | zz | yz | xz | xy | Mean |
| --- | --- | --- | --- | --- | --- | --- | --- | --- | --- |
| 85.9 | A | 0.0000 0.0356 0.0000 | 0.000 | 0.030 | 0.000 | 0.000 | 0.000 | 0.000 | 0.010 |
| 89.0 | B | -0.0682 0.0000 -0.0753 | 0.103 | 0.000 | 0.126 | 0.000 | 0.114 | 0.000 | 0.076 |
| 92.1 | B | 0.0273 0.0000 -0.0005 | 0.016 | 0.000 | 0.000 | 0.000 | 0.000 | 0.000 | 0.005 |
| 93.6 | A | 0.0000 0.0792 0.0000 | 0.000 | 0.126 | 0.000 | 0.000 | 0.000 | 0.000 | 0.042 |
| 99.1 | A | 0.0000 0.0772 0.0000 | 0.000 | 0.107 | 0.000 | 0.000 | 0.000 | 0.000 | 0.036 |
| 105.6 | B | -0.2614 0.0000 -0.2323 | 1.080 | 0.000 | 0.853 | 0.000 | 0.960 | 0.000 | 0.644 |
| 111.5 | B | 0.2301 0.0000 -0.0983 | 0.750 | 0.000 | 0.137 | 0.000 | -0.320 | 0.000 | 0.296 |
| 113.0 | A | 0.0000 -0.4470 0.0000 | 0.000 | 2.755 | 0.000 | 0.000 | 0.000 | 0.000 | 0.918 |
| 115.2 | B | 0.0686 0.0000 -0.1660 | 0.062 | 0.000 | 0.365 | 0.000 | -0.151 | 0.000 | 0.143 |
| 129.7 | A | 0.0000 -0.1552 0.0000 | 0.000 | 0.252 | 0.000 | 0.000 | 0.000 | 0.000 | 0.084 |
| 153.6 | B | 0.1322 0.0000 0.6654 | 0.130 | 0.000 | 3.305 | 0.000 | 0.657 | 0.000 | 1.145 |
| 154.6 | A | 0.0000 0.1351 0.0000 | 0.000 | 0.135 | 0.000 | 0.000 | 0.000 | 0.000 | 0.045 |
| 162.7 | A | 0.0000 -0.0679 0.0000 | 0.000 | 0.031 | 0.000 | 0.000 | 0.000 | 0.000 | 0.010 |
| 168.2 | B | 0.4016 0.0000 -0.1865 | 1.004 | 0.000 | 0.217 | 0.000 | -0.466 | 0.000 | 0.407 |
| 174.6 | A | 0.0000 0.0670 0.0000 | 0.000 | 0.026 | 0.000 | 0.000 | 0.000 | 0.000 | 0.009 |
| 204.3 | B | 0.1380 0.0000 -0.4683 | 0.080 | 0.000 | 0.926 | 0.000 | -0.273 | 0.000 | 0.335 |
| 205.3 | A | 0.0000 -0.2947 0.0000 | 0.000 | 0.363 | 0.000 | 0.000 | 0.000 | 0.000 | 0.121 |
| 220.9 | B | 0.0408 0.0000 -0.0694 | 0.006 | 0.000 | 0.017 | 0.000 | -0.010 | 0.000 | 0.008 |
| 235.2 | A | 0.0000 -0.0851 0.0000 | 0.000 | 0.023 | 0.000 | 0.000 | 0.000 | 0.000 | 0.008 |
| 263.9 | B | 0.4678 0.0000 0.3762 | 0.553 | 0.000 | 0.358 | 0.000 | 0.445 | 0.000 | 0.304 |
| 266.0 | A | 0.0000 -0.5225 0.0000 | 0.000 | 0.680 | 0.000 | 0.000 | 0.000 | 0.000 | 0.227 |
| 282.0 | B | 0.9713 0.0000 0.5908 | 2.090 | 0.000 | 0.773 | 0.000 | 1.271 | 0.000 | 0.954 |
| 282.2 | A | 0.0000 -0.4420 0.0000 | 0.000 | 0.432 | 0.000 | 0.000 | 0.000 | 0.000 | 0.144 |
| 289.1 | A | 0.0000 -0.3387 0.0000 | 0.000 | 0.242 | 0.000 | 0.000 | 0.000 | 0.000 | 0.081 |
| 299.3 | A | 0.0000 0.9587 0.0000 | 0.000 | 1.808 | 0.000 | 0.000 | 0.000 | 0.000 | 0.603 |
| 300.3 | B | -0.4408 0.0000 0.5445 | 0.380 | 0.000 | 0.579 | 0.000 | -0.469 | 0.000 | 0.320 |
| 303.2 | B | 0.6683 0.0000 -1.2352 | 0.856 | 0.000 | 2.924 | 0.000 | -1.582 | 0.000 | 1.260 |
| 307.4 | B | -0.6389 0.0000 -0.1003 | 0.761 | 0.000 | 0.019 | 0.000 | 0.119 | 0.000 | 0.260 |
| 315.0 | B | 0.2829 0.0000 0.3818 | 0.142 | 0.000 | 0.259 | 0.000 | 0.192 | 0.000 | 0.134 |
| 318.9 | A | 0.0000 -0.9371 0.0000 | 0.000 | 1.521 | 0.000 | 0.000 | 0.000 | 0.000 | 0.507 |
| 336.5 | A | 0.0000 -1.5222 0.0000 | 0.000 | 3.604 | 0.000 | 0.000 | 0.000 | 0.000 | 1.201 |
| 347.2 | B | -0.5316 0.0000 0.1819 | 0.413 | 0.000 | 0.048 | 0.000 | -0.141 | 0.000 | 0.154 |
| 348.9 | A | 0.0000 0.2304 0.0000 | 0.000 | 0.077 | 0.000 | 0.000 | 0.000 | 0.000 | 0.026 |
| 354.9 | B | -0.0593 0.0000 1.0994 | 0.005 | 0.000 | 1.690 | 0.000 | -0.091 | 0.000 | 0.565 |
| 375.1 | B | -1.0919 0.0000 -0.5241 | 1.493 | 0.000 | 0.344 | 0.000 | 0.716 | 0.000 | 0.612 |
| 376.1 | B | -0.3736 0.0000 0.9256 | 0.174 | 0.000 | 1.067 | 0.000 | -0.431 | 0.000 | 0.414 |
| 383.4 | A | 0.0000 -0.2783 0.0000 | 0.000 | 0.093 | 0.000 | 0.000 | 0.000 | 0.000 | 0.031 |
| 397.5 | B | -0.0207 0.0000 0.0696 | 0.000 | 0.000 | 0.005 | 0.000 | -0.002 | 0.000 | 0.002 |
| 403.4 | A | 0.0000 -0.2002 0.0000 | 0.000 | 0.043 | 0.000 | 0.000 | 0.000 | 0.000 | 0.014 |
| 408.6 | A | 0.0000 0.3010 0.0000 | 0.000 | 0.096 | 0.000 | 0.000 | 0.000 | 0.000 | 0.032 |
| 417.5 | B | -0.7362 0.0000 -0.1029 | 0.548 | 0.000 | 0.011 | 0.000 | 0.077 | 0.000 | 0.186 |
| 421.6 | A | 0.0000 0.3754 0.0000 | 0.000 | 0.140 | 0.000 | 0.000 | 0.000 | 0.000 | 0.047 |
| 435.7 | B | 0.8309 0.0000 0.0452 | 0.641 | 0.000 | 0.002 | 0.000 | 0.035 | 0.000 | 0.214 |
| 446.4 | A | 0.0000 -0.2970 0.0000 | 0.000 | 0.078 | 0.000 | 0.000 | 0.000 | 0.000 | 0.026 |
| 450.5 | A | 0.0000 0.0673 0.0000 | 0.000 | 0.004 | 0.000 | 0.000 | 0.000 | 0.000 | 0.001 |
| 462.8 | B | -0.4897 0.0000 0.6162 | 0.197 | 0.000 | 0.312 | 0.000 | -0.248 | 0.000 | 0.170 |
| 468.1 | B | -0.6285 0.0000 0.0023 | 0.318 | 0.000 | 0.000 | 0.000 | -0.001 | 0.000 | 0.106 |
| 482.6 | A | 0.0000 0.3040 0.0000 | 0.000 | 0.070 | 0.000 | 0.000 | 0.000 | 0.000 | 0.023 |
| 485.3 | A | 0.0000 0.2225 0.0000 | 0.000 | 0.037 | 0.000 | 0.000 | 0.000 | 0.000 | 0.012 |
| 490.8 | A | 0.0000 0.0324 0.0000 | 0.000 | 0.001 | 0.000 | 0.000 | 0.000 | 0.000 | 0.000 |
| 494.6 | B | 0.4391 0.0000 0.3200 | 0.139 | 0.000 | 0.074 | 0.000 | 0.101 | 0.000 | 0.071 |
| 535.3 | A | 0.0000 -0.3654 0.0000 | 0.000 | 0.082 | 0.000 | 0.000 | 0.000 | 0.000 | 0.027 |
| 543.8 | B | 0.8016 0.0000 0.0173 | 0.383 | 0.000 | 0.000 | 0.000 | 0.008 | 0.000 | 0.128 |
| 573.4 | A | 0.0000 0.4042 0.0000 | 0.000 | 0.088 | 0.000 | 0.000 | 0.000 | 0.000 | 0.029 |
| 581.9 | B | -0.0553 0.0000 -0.2963 | 0.002 | 0.000 | 0.046 | 0.000 | 0.009 | 0.000 | 0.016 |
| 587.8 | B | -0.0881 0.0000 0.0844 | 0.004 | 0.000 | 0.004 | 0.000 | -0.004 | 0.000 | 0.003 |
| 597.5 | A | 0.0000 0.5012 0.0000 | 0.000 | 0.124 | 0.000 | 0.000 | 0.000 | 0.000 | 0.041 |
| 615.0 | B | -0.4199 0.0000 -0.1090 | 0.082 | 0.000 | 0.006 | 0.000 | 0.021 | 0.000 | 0.029 |
| 634.3 | B | 0.4105 0.0000 0.2189 | 0.074 | 0.000 | 0.021 | 0.000 | 0.039 | 0.000 | 0.032 |
| 646.2 | A | 0.0000 0.4260 0.0000 | 0.000 | 0.077 | 0.000 | 0.000 | 0.000 | 0.000 | 0.026 |

With ε∞, the static permittivity is:

```
18.292   0.000   0.606
 0.000  18.070   0.000
 0.606   0.000  19.629
```

Its principal values are 18.06, 18.07 and 19.86, with a mean of 18.66, of which the lattice gives 72%. It is the value at fixed cell shape, harmonic and at 0 K.

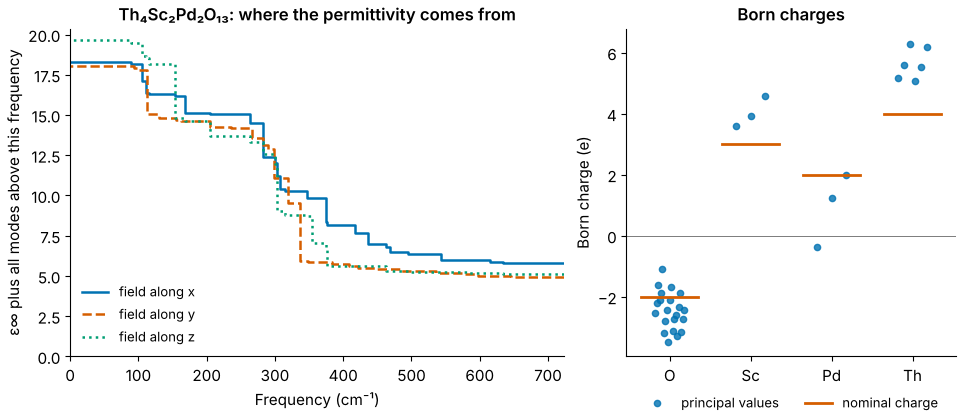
Left: the diagonal entries of the permittivity of polymorph F3 of Th4Sc2Pd2O13, as ε∞ plus what each real polar mode adds, summed from the highest mode down, so that they reach the static values at zero frequency. Right: the three principal values of the Born charge of each site, by element.

## Longitudinal modes

A long longitudinal wave of polarisation carries its own field, which stiffens it. For a wave along the unit vector q, the dynamical matrix gains 4π(e²/4πε₀) (q·p)(q·p)′/(V q·ε∞·q) between any two polar modes. The table has the polar modes' frequencies in cm⁻¹, in order, without that field and for waves along each axis. A row needn't be one mode throughout, since the field mixes them.

| No field | q along x | q along y | q along z |
| --- | --- | --- | --- |
| 85.9 | 85.9 | 85.9 | 85.9 |
| 89.0 | 89.2 | 89.0 | 89.3 |
| 92.1 | 92.1 | 92.1 | 92.1 |
| 93.6 | 93.6 | 93.9 | 93.6 |
| 99.1 | 99.1 | 99.3 | 99.1 |
| 105.6 | 107.5 | 105.6 | 107.2 |
| 111.5 | 113.0 | 111.5 | 111.9 |
| 113.0 | 114.2 | 115.2 | 113.0 |
| 115.2 | 116.1 | 121.2 | 116.3 |
| 129.7 | 129.7 | 131.4 | 129.7 |
| 153.6 | 154.1 | 153.6 | 154.6 |
| 154.6 | 154.6 | 155.3 | 162.7 |
| 162.7 | 162.7 | 162.9 | 164.3 |
| 168.2 | 173.0 | 168.2 | 171.3 |
| 174.6 | 174.6 | 174.8 | 174.6 |
| 204.3 | 204.7 | 204.3 | 205.3 |
| 205.3 | 205.3 | 207.2 | 210.1 |
| 220.9 | 221.0 | 220.9 | 221.1 |
| 235.2 | 235.2 | 235.3 | 235.2 |
| 263.9 | 265.8 | 263.9 | 265.4 |
| 266.0 | 266.0 | 268.5 | 266.0 |
| 282.0 | 282.2 | 282.0 | 282.2 |
| 282.2 | 289.1 | 283.6 | 284.7 |
| 289.1 | 290.2 | 289.9 | 289.1 |
| 299.3 | 299.3 | 300.3 | 299.3 |
| 300.3 | 301.0 | 303.2 | 300.8 |
| 303.2 | 305.5 | 306.0 | 307.4 |
| 307.4 | 314.2 | 307.4 | 313.9 |
| 315.0 | 318.9 | 315.0 | 318.9 |
| 318.9 | 328.1 | 324.4 | 330.4 |
| 336.5 | 336.5 | 347.2 | 336.5 |
| 347.2 | 348.9 | 348.7 | 347.4 |
| 348.9 | 352.1 | 354.9 | 348.9 |
| 354.9 | 355.0 | 375.1 | 366.9 |
| 375.1 | 376.0 | 376.1 | 375.4 |
| 376.1 | 383.4 | 382.1 | 383.4 |
| 383.4 | 397.5 | 397.5 | 397.5 |
| 397.5 | 399.5 | 401.7 | 403.4 |
| 403.4 | 403.4 | 406.5 | 408.6 |
| 408.6 | 408.6 | 417.5 | 417.3 |
| 417.5 | 421.6 | 418.1 | 421.6 |
| 421.6 | 425.7 | 435.7 | 435.6 |
| 435.7 | 446.4 | 443.0 | 446.4 |
| 446.4 | 450.5 | 450.4 | 448.9 |
| 450.5 | 453.6 | 462.8 | 450.5 |
| 462.8 | 465.1 | 468.1 | 468.1 |
| 468.1 | 482.6 | 474.2 | 482.6 |
| 482.6 | 485.3 | 484.5 | 485.3 |
| 485.3 | 489.3 | 490.8 | 490.6 |
| 490.8 | 490.8 | 494.6 | 490.8 |
| 494.6 | 519.1 | 514.5 | 535.3 |
| 535.3 | 535.3 | 543.8 | 543.8 |
| 543.8 | 573.4 | 548.8 | 556.8 |
| 573.4 | 581.6 | 581.9 | 573.4 |
| 581.9 | 586.5 | 582.1 | 587.3 |
| 587.8 | 594.0 | 587.8 | 597.5 |
| 597.5 | 597.5 | 615.0 | 598.5 |
| 615.0 | 624.8 | 621.2 | 616.7 |
| 634.3 | 646.2 | 634.3 | 640.1 |
| 646.2 | 663.8 | 668.9 | 646.2 |

The Lyddane–Sachs–Teller relation checks the bookkeeping: the product of the squared frequencies with the field, over that without it, has to equal ε(0)/ε∞ along q. Along x the product is 3.150, and 18.292/5.807 = 3.150. Along y the product is 3.668, and 18.070/4.927 = 3.668. Along z the product is 3.818, and 19.629/5.141 = 3.818.

Over all directions the highest polar vibration reaches 669 cm⁻¹, against 646 without the field.

## Error bars

The response was calculated again on the same structure in HSE06, from a mesh of 4×2×2, to see how much rests on the functional. That run printed:

```
  ε∞ (high-frequency dielectric tensor):
        5.106578     0.000000     0.008243
        0.000000     4.506033     0.000000
        0.008243     0.000000     4.707855
  Born effective charges Z* (e; rows j = field, columns β = displacement):
    site 0:
        -2.50242    0.16722    0.08365
         0.21577   -1.67355   -0.10727
        -0.14344    0.02421   -2.27934
    site 1:
        -2.50242   -0.16722    0.08365
        -0.21577   -1.67355    0.10727
        -0.14344   -0.02421   -2.27934
    site 2:
        -2.34525   -0.00000   -0.12055
        -0.00000   -1.14006   -0.00000
         0.00562   -0.00000   -2.05126
    site 3:
        -2.48428   -0.02185    0.26795
        -0.01298   -2.76365   -0.00508
         0.15691   -0.00291   -3.00045
    site 4:
        -2.48428    0.02185    0.26795
         0.01298   -2.76365    0.00508
         0.15691    0.00291   -3.00045
    site 5:
        -2.49849    0.88347   -0.00482
         0.64933   -2.56746    0.05610
         0.04100    0.38912   -2.05443
    site 6:
        -2.92059    0.18958    0.14070
         0.12856   -2.73875   -0.02216
         0.12917    0.03761   -2.61787
    site 7:
        -2.71009   -0.45941    0.09248
        -0.36419   -2.75231    0.29039
         0.14558    0.39658   -2.01610
    site 8:
        -2.49849   -0.88347   -0.00482
        -0.64933   -2.56746   -0.05610
         0.04100   -0.38912   -2.05443
    site 9:
        -2.70283   -0.10188   -0.40261
         0.01609   -2.70762   -0.00393
        -0.23281   -0.02975   -2.73839
    site 10:
        -2.71009    0.45941    0.09248
         0.36419   -2.75231   -0.29039
         0.14558   -0.39658   -2.01610
    site 11:
        -2.70283    0.10188   -0.40261
        -0.01609   -2.70762    0.00393
        -0.23281    0.02975   -2.73839
    site 12:
        -2.92059   -0.18958    0.14070
        -0.12856   -2.73875    0.02216
         0.12917   -0.03761   -2.61787
    site 13:
         4.39329   -0.00733    0.13496
        -0.15084    3.83846   -0.13596
         0.05795    0.25300    3.64168
    site 14:
         4.39329    0.00733    0.13496
         0.15084    3.83846    0.13596
         0.05795   -0.25300    3.64168
    site 15:
         2.07963    0.27963   -0.23413
         0.17196    0.64505    0.74203
        -0.09771    0.79043    0.44838
    site 16:
         2.07963   -0.27963   -0.23413
        -0.17196    0.64505   -0.74203
        -0.09771   -0.79043    0.44838
    site 17:
         5.37974    0.02126   -0.33802
         0.03414    5.78492   -0.53797
        -0.22366   -0.20259    5.77154
    site 18:
         5.13865   -0.05505    0.32012
        -0.02584    5.50493   -0.07444
         0.16420   -0.10543    5.87062
    site 19:
         5.13865    0.05505    0.32012
         0.02584    5.50493    0.07444
         0.16420    0.10543    5.87062
    site 20:
         5.37974   -0.02126   -0.33802
        -0.03414    5.78492    0.53797
        -0.22366    0.20259    5.77154
  Z* charge neutrality: 9.916e-2 e pre-enforcement
  solved inside a basis spanned on kpoints, on 6×4×4 k-points, taken by the longest dipole's decay: ε∞ is read to err by 5.2e-2, Z* by 2.0e-1 e
```

Its mean ε∞ is 4.7735, and its Born charges differ from the first run's by at most 0.272 e. Our DFT code puts this run's own error in ε∞ at 0.052.

The mean of ε∞ is 5.29 ± 0.04. Worked out again, it changes by 0.031 with ε∞ raised by the program's estimate of its error. With the field's response in HSE06 instead it is 4.77, which the error bar leaves out.

The mean static permittivity is 18.66 ± 0.54. Worked out again, it changes by 0.021 with every frequency raised by 0.06%, as the tests moved the first frozen mode, with its noise added in quadrature; by 0.532 with the Born charges raised by the program's estimate of their error; by 0.031 with ε∞ raised by the program's estimate of its error. In quadrature those give 0.534. With the field's response in HSE06 instead it is 17.87, which the error bar leaves out.

The error bars are numerical, and rounded up. They leave out the functional's own error, which is usually the larger, and all effects of temperature.

```
Our DFT code, r²SCAN, ε∞ and the Born charges: 21 atoms (C2 at rest), 5×3×3 k-points, 500 eV, 72 s on one NVIDIA H100 GPU
Our DFT code, HSE06, ε∞ and the Born charges: 21 atoms (C2 at rest), 4×2×2 k-points, 500 eV, 9.6 min on one NVIDIA H100 GPU
```

## Limits

The static value is harmonic, at 0 K and fixed cell shape, and leaves out any conduction by ions or electrons.
